# Ideal strength: Nb2V6SnO21, polymorph S2389

The nominal charges in Nb2V6SnO21 are Nb +5, V +5, Sn +2 and O -2.

## Ideal strength of Nb2V6SnO21, polymorph S2389

The ideal strength is the highest stress that a perfect crystal bears before it gives way. A real one fails at its flaws far sooner, but the ideal strength sets the limit, and shows which bonds go first and whether shear or tension is the easier way to fail.

The settings and the unstrained structure are those of the elastic constants: VASP with plane waves up to 600 eV and r²SCAN+rVV10 with a Hubbard U of 2.6 eV on V's d shell (fitted to HSE06's moment), in a cell of 60 atoms with a 3×2×2 k-mesh. There is no spin–orbit coupling. The spins are in the lowest collinear order that was found for this structure. A load is applied in steps, each to the last one's relaxed cell. One strain is imposed, and the other five and the atoms relax until those stresses match the unstrained cell's, to forces under 10 meV/Å, or 20 after eight points. A relaxation starts from a guess in the open learned potential PET-OMat, where that stays near the start. That guess could break a bond too soon, so where the stress falls by over 3% straight after its highest, the step is done again without it. A load ends once its stress has fallen by about 2% from its highest, or after twelve steps or 1,200 core-hours, or at a step that doesn't settle. So only the first peak is found, which may be a slip or a change of structure rather than a fracture. The first pull is across the most widely spaced planes. The cell keeps whatever symmetry the load leaves it, so a weaker way of failing that breaks that symmetry, or needs a larger cell, would be missed. The numbers of k-points and of points in the Fourier grids stay as they were, so along a stretch the k-mesh gets finer and the grids coarser.

For each point the listings have VASP's last cycle, its energy in eV and its stress, and then the largest force. The stress is in kbar, in the order xx, yy, zz, xy, yz, zx, and is positive in compression. In the tables it is multiplied by −0.1 and resolved on the load. It is the true stress, and the strain is the engineering one. Normal stresses first have the finite basis's offset taken off, which is 0.758 GPa, with tension positive, times the unstrained volume over the cell's own. The unstrained cell keeps a stress of 0.010 0.014 0.033 -0.003 -0.002 -0.008 GPa, with tension positive and in the order xx, yy, zz, yz, xz, xy. Indices are the conventional cell's, and Cartesian directions refer to the frame that has x along a and y in the plane of a and b. The unstrained cell's last point was:

```
DAV:  14    -0.711643921628E+03   -0.12103E-05   -0.10445E-05  7060   0.168E-02
   1 F= -.71164392E+03 E0= -.71164392E+03  d E =-.426961E-36  mag=     4.0000
  in kB      -7.67939    -7.72139    -7.91308     0.08027     0.02908     0.02459
```

Gaps are followed on the k-mesh alone, whose points are in the calculated cell's reciprocal vectors, so the true one may be smaller.

The levels, in eV, are:

```
on the mesh  k = 0.3333 0.5000 0.5000  spin 1  highest filled 2.8072  lowest empty 4.5697
on the mesh  k = 0.0000 0.0000 0.0000  spin 2  highest filled 1.3891  lowest empty 4.2833
```

The gap is 4.2833 − 2.8072 = 1.4761 eV.

### The pull across (0 0 1)

In Cartesian axes the pull is along (0.00, 0.00, 1.00). Each step adds a strain of 4% to the last cell.

Step 1:

```
point 1
DAV:  51    -0.710214533103E+03    0.13543E-05   -0.97248E-06  9248   0.142E-02
   1 F= -.71021453E+03 E0= -.71021453E+03  d E =-.250124E-23  mag=     4.0000
  in kB     -47.54995   -35.63457  -140.46741     9.29310    -1.18733    -2.44979
  largest force 1699.6 meV/Å
point 2
DAV:  62    -0.711103113708E+03   -0.16203E-05   -0.20006E-05 10410   0.210E-02
   1 F= -.71110311E+03 E0= -.71110311E+03  d E =-.348203E-64  mag=     4.0000
  in kB     -13.23314   -10.47253   -62.39993     0.45685    -2.56732     1.95720
  largest force 317.4 meV/Å
point 3
DAV:  36    -0.711204165287E+03   -0.18702E-05   -0.21653E-06  7380   0.121E-02
   1 F= -.71120417E+03 E0= -.71120417E+03  d E =-.298045E-44  mag=     4.0000
  in kB     -10.18770   -10.46630   -56.12221     0.66585    -2.18681    -0.04865
  largest force 340.1 meV/Å
point 4
DAV:  30    -0.711210037641E+03   -0.25620E-05   -0.15561E-05  8390   0.180E-02
   1 F= -.71121004E+03 E0= -.71121004E+03  d E =-.898414E-53  mag=     4.0000
  in kB      -8.19281    -8.25289   -50.49350    -0.35404     0.90197    -0.71107
  largest force 225.7 meV/Å
point 5
DAV:  38    -0.711213995345E+03   -0.23102E-05   -0.85934E-06  8400   0.132E-02
   1 F= -.71121400E+03 E0= -.71121400E+03  d E =-.452328E-13  mag=     4.0000
  in kB      -6.53529    -7.04979   -49.52810    -0.11559     0.93522     0.05091
  largest force 90.0 meV/Å
point 6
DAV:  17    -0.711216796101E+03   -0.28411E-05   -0.12507E-05  8430   0.205E-02
   1 F= -.71121680E+03 E0= -.71121680E+03  d E =-.879538E-53  mag=     4.0000
  in kB      -7.45096    -7.65898   -51.20506     0.30682    -0.07839    -0.01369
  largest force 89.8 meV/Å
point 7
DAV:  17    -0.711217587951E+03   -0.28992E-05   -0.83521E-06  8570   0.189E-02
   1 F= -.71121759E+03 E0= -.71121759E+03  d E =-.826986E-11  mag=     4.0000
  in kB      -7.85644    -7.66384   -51.04931     0.07191     0.12589    -0.14306
  largest force 41.3 meV/Å
point 8
DAV:  12    -0.711217350098E+03   -0.78991E-06   -0.17058E-05  9370   0.322E-02
   1 F= -.71121735E+03 E0= -.71121735E+03  d E =-.150478E-11  mag=     4.0000
  in kB      -7.55889    -7.56084   -50.35718    -0.03522     0.52025    -0.07357
  largest force 54.2 meV/Å
point 9
DAV:  12    -0.711218135182E+03   -0.12422E-05   -0.89942E-06  8100   0.241E-02
   1 F= -.71121814E+03 E0= -.71121814E+03  d E =-.249997E-55  mag=     4.0000
  in kB      -7.37096    -7.61621   -50.50488     0.11454     0.32619    -0.03416
  largest force 24.3 meV/Å
point 10
DAV:  11    -0.711218460432E+03   -0.22808E-05   -0.14738E-05  9560   0.289E-02
   1 F= -.71121846E+03 E0= -.71121846E+03  d E =-.967293E-54  mag=     4.0000
  in kB      -7.50151    -7.42631   -50.64608     0.07898     0.22908    -0.04087
  largest force 24.9 meV/Å
point 11
DAV:  10    -0.711218296797E+03   -0.26211E-05   -0.16885E-05  9580   0.313E-02
   1 F= -.71121830E+03 E0= -.71121830E+03  d E =-.262917E-54  mag=     4.0000
  in kB      -7.52705    -7.57500   -50.55210     0.11050     0.28904    -0.07983
  largest force 11.5 meV/Å
```

The last point's cell, positions and forces are:

```
  volume of cell :      837.70
      direct lattice vectors                 reciprocal lattice vectors
     9.258787148  0.030073120  0.050883263     0.108410718 -0.043556170 -0.047990109
     3.560285300  8.993255664 -0.119580582    -0.000432153  0.111534596  0.012715703
     4.019868888 -1.137408843 10.113293255    -0.000550559  0.001537941  0.099271565

 POSITION                                       TOTAL-FORCE (eV/Angst)
 -----------------------------------------------------------------------------------
      8.39490      7.67346      1.53701        -0.004119     -0.000916      0.000409
      4.20849      8.38792      1.81687         0.001263      0.000141     -0.002664
      6.98503      3.98643      1.72730         0.004453     -0.003287     -0.002032
      1.91416      3.22967      1.38253        -0.001167      0.002507      0.001416
      3.15601      0.77904      2.24766         0.002631      0.000706      0.002997
     12.52527      4.30619      9.99521         0.000694      0.002177      0.001784
      8.63700      1.87481      1.08043        -0.001828     -0.001122     -0.003710
      6.87893      6.24340      3.39715        -0.001373     -0.000150     -0.000560
      6.05693      6.41649      0.62479         0.001035     -0.002842      0.000005
     11.25985      8.01463      0.31580        -0.001121     -0.000495      0.004751
      9.28564      5.22933      2.65684        -0.001997      0.001908      0.002090
      4.15627      3.60365      2.97111         0.000403      0.001357      0.000099
     10.92509      6.55429      8.30977        -0.001476     -0.000068      0.003195
      5.60810      8.34750      4.92899        -0.000215      0.001516     -0.000784
      7.41786      1.30173      4.94439         0.000365      0.000783      0.000569
      3.23924      2.07385      5.34507         0.000081      0.000412     -0.000717
      9.52481      6.61673      5.04870         0.001426     -0.000487      0.000476
      4.42734      5.85031      4.68071        -0.000597      0.001486      0.002254
      5.74447      3.41910      5.45249         0.001393      0.000549     -0.000506
     11.07281      7.97832      3.17465         0.000040     -0.000094      0.000701
     11.16550      4.48127      4.56263        -0.000935      0.000007     -0.001200
      5.85081     -0.10492      6.73179         0.000041      0.001140     -0.003356
      5.09319      0.05157      4.04867         0.001899     -0.001629     -0.001031
     10.08897      1.73114      3.65495        -0.001105      0.001766      0.001282
     11.87954      7.89110      5.96045        -0.000877     -0.001654      0.001982
      6.62740      6.18990      6.27806        -0.000262      0.002186     -0.005038
      5.89366      1.32045      1.65632         0.001339      0.000278      0.000613
     13.75834      2.20683      8.45712        -0.002543     -0.000198      0.001141
      9.81085      3.96308      8.31300        -0.001118     -0.002115      0.000148
     14.92352      4.72889      8.67730        -0.005098     -0.007199     -0.001390
      8.42263      0.16978      8.55179         0.001934      0.004199     -0.000071
     12.58197     -0.55953      8.17795         0.004278      0.004547      0.002373
      8.15884      6.06226      8.76791         0.006121     -0.003061      0.002941
      9.88839      1.63426      6.68410        -0.001035      0.001189      0.001654
     13.70791      7.10478      7.96826        -0.005122      0.000672      0.000037
      4.32642      3.67671      0.14658        -0.000722     -0.001053     -0.003666
      7.46902      2.61456      7.41297         0.001681     -0.001284      0.000703
     12.74198      4.37987      7.07212        -0.000802     -0.000056      0.000304
     10.74891      1.51333      9.42020        -0.002079      0.002013      0.002633
      5.69763     -0.20309      9.81047         0.003424      0.002276     -0.000238
      8.46947      3.97631      5.09970        -0.000389      0.000100      0.002697
      3.07063      5.80503      1.59584        -0.000882     -0.000055     -0.000352
      4.73669      0.21984      2.39895        -0.008481      0.002590     -0.001772
     13.46418      3.94088      8.54844         0.001408      0.004308     -0.000720
      7.05614      2.44499      0.92487        -0.000701     -0.001153     -0.006353
      5.93258      6.62730      4.84125        -0.000066      0.000616      0.004114
      7.28867      2.83473      5.76545        -0.000739     -0.002278     -0.002055
     12.00815      7.56407      1.72021         0.004703      0.000216     -0.000504
      9.60757      5.07328      4.31930         0.000936      0.003010      0.003958
      9.09929      2.07462      8.45004         0.001825     -0.000839     -0.001830
     15.56325      6.58427      8.37537         0.000686     -0.002684      0.001687
      9.71191      5.46105      9.00713        -0.003403     -0.005986      0.001266
     12.15546      7.68134      7.70506         0.002452     -0.003793      0.004354
      3.39540      4.05560      1.50549         0.001163      0.001528     -0.000712
      7.60692      5.83340      1.60500        -0.003005     -0.005260      0.000804
      6.78990     -0.54862      5.04599         0.006561     -0.000605      0.002516
      4.86446      0.32140      8.26548         0.001211      0.001896     -0.005019
     10.89729      1.22717      5.23137        -0.002999      0.002347     -0.010810
      1.26268      1.32148      1.65279         0.001213     -0.000967     -0.001886
      3.83164      3.95325      4.99540        -0.000397      0.000905      0.001021
 -----------------------------------------------------------------------------------
    total drift:                                0.003875     -0.002797     -0.014764
```

The levels, in eV, are:

```
on the mesh  k = 0.3333 0.5000 0.5000  spin 1  highest filled 2.5069  lowest empty 4.3682
on the mesh  k = 0.3333 0.0000 0.0000  spin 1  highest filled 2.4717  lowest empty 4.0492
```

The gap is 4.0492 − 2.5069 = 1.5423 eV.

Step 2:

```
point 1
DAV:  54    -0.708925877891E+03   -0.23613E-06   -0.75988E-06  7760   0.168E-02
   1 F= -.70892588E+03 E0= -.70892588E+03  d E =-.104246E-31  mag=     4.0000
  in kB     -45.23648   -33.62668  -177.26859     8.51170     0.87600    -2.76891
  largest force 1719.5 meV/Å
point 2
DAV:  54    -0.709751933405E+03    0.28991E-05   -0.13179E-05  8456   0.224E-02
   1 F= -.70975193E+03 E0= -.70975193E+03  d E =-.342808E-25  mag=     4.0000
  in kB     -13.30846   -10.89021  -103.51177     0.30318    -0.43104     1.53027
  largest force 528.5 meV/Å
point 3
DAV:  76    -0.709740807036E+03   -0.46629E-06   -0.37318E-06  7670   0.119E-02
   1 F= -.70974081E+03 E0= -.70974081E+03  d E =-.885729E-30  mag=     4.0000
  in kB     -13.24672   -10.74714  -103.74642     0.23233    -0.75696     1.27499
  largest force 546.5 meV/Å
point 4
DAV:  45    -0.709817805141E+03   -0.11540E-05   -0.11201E-05  8470   0.151E-02
   1 F= -.70981781E+03 E0= -.70981781E+03  d E =-.517302E-18  mag=     4.0000
  in kB     -10.29274   -11.38837  -100.28362     1.08997    -1.30059    -0.42941
  largest force 193.1 meV/Å
point 5
DAV:   5    -0.709838469146E+03   -0.10340E-05   -0.51033E-06  7680   0.172E-02
   1 F= -.70983847E+03 E0= -.70983847E+03  d E =-.391401E-27  mag=     4.0000
  in kB      -5.62418    -5.75924   -97.08366    -0.01839     1.20383     0.36522
  largest force 188.3 meV/Å
point 6
DAV:  90    -0.709825841347E+03   -0.29364E-05   -0.29934E-05  9780   0.191E-02
   1 F= -.70982584E+03 E0= -.70982584E+03  d E =-.277249E-15  mag=     4.0000
  in kB      -5.42437    -5.58327   -97.51317    -0.13374     0.88989     0.06023
  largest force 76.5 meV/Å
point 7
DAV:  33    -0.709811096061E+03   -0.24101E-05   -0.24286E-05  9320   0.214E-02
   1 F= -.70981110E+03 E0= -.70981110E+03  d E =-.638913E-15  mag=     4.0000
  in kB      -9.02107    -9.10934   -97.25597     0.46584    -0.10960    -0.57827
  largest force 104.7 meV/Å
point 8
DAV:  32    -0.709832228860E+03   -0.29984E-05   -0.28343E-05 10680   0.207E-02
   1 F= -.70983223E+03 E0= -.70983223E+03  d E =-.106319E-10  mag=     4.0000
  in kB      -7.39462    -7.35632   -97.47675     0.00650     0.19392    -0.04217
  largest force 88.8 meV/Å
point 9
DAV:  18    -0.709832857352E+03   -0.97411E-06   -0.96120E-06  8470   0.176E-02
   1 F= -.70983286E+03 E0= -.70983286E+03  d E =-.245873E-15  mag=     4.0000
  in kB      -7.43789    -7.56757   -97.75629     0.15296    -0.06472     0.07221
  largest force 35.7 meV/Å
point 10
DAV:  34    -0.709833493822E+03    0.41696E-06   -0.88842E-06  9140   0.172E-02
   1 F= -.70983349E+03 E0= -.70983349E+03  d E =-.288814E-14  mag=     4.0000
  in kB      -7.44118    -7.55559   -97.70676     0.12551     0.04431     0.02994
  largest force 32.9 meV/Å
point 11
DAV:  48    -0.709834598228E+03   -0.13477E-05   -0.23056E-06  7870   0.116E-02
   1 F= -.70983460E+03 E0= -.70983460E+03  d E =-.994544E-12  mag=     4.0000
  in kB      -7.60730    -7.58941   -97.27897     0.03944     0.21000    -0.00322
  largest force 79.4 meV/Å
point 12
DAV:  50    -0.709801000562E+03   -0.99236E-06   -0.18623E-05  9270   0.185E-02
   1 F= -.70980100E+03 E0= -.70980100E+03  d E =-.140854E-61  mag=     4.0000
  in kB      -9.63075    -7.70319   -95.93575    -1.17781     1.46277    -0.48074
  largest force 395.3 meV/Å
point 13
DAV:  73    -0.709845005437E+03   -0.18850E-05   -0.25318E-05 11000   0.178E-02
   1 F= -.70984501E+03 E0= -.70984501E+03  d E =-.161879E-50  mag=     4.0000
  in kB      -7.90129    -7.92806   -96.13362    -0.04432     0.58027     0.07407
  largest force 254.2 meV/Å
point 14
DAV:  38    -0.709849997849E+03   -0.15774E-05   -0.26895E-06  7710   0.117E-02
   1 F= -.70985000E+03 E0= -.70985000E+03  d E =-.693546E-17  mag=     4.0000
  in kB      -6.97014    -6.33970   -94.44381    -0.31855     0.66989    -0.31868
  largest force 246.6 meV/Å
point 15
DAV:  16    -0.709854925778E+03   -0.11714E-05   -0.51457E-06  7690   0.162E-02
   1 F= -.70985493E+03 E0= -.70985493E+03  d E =-.252369E-11  mag=     4.0000
  in kB      -7.67032    -7.39122   -95.78924    -0.10376     0.41169    -0.08946
  largest force 90.9 meV/Å
point 16
DAV:  22    -0.709855224354E+03    0.20809E-05   -0.11919E-05  8610   0.164E-02
   1 F= -.70985522E+03 E0= -.70985522E+03  d E =-.110681E-49  mag=     4.0000
  in kB      -7.78112    -7.93421   -95.74934     0.15730    -0.03786    -0.02881
  largest force 55.8 meV/Å
point 17
DAV:  12    -0.709856150577E+03   -0.16597E-05   -0.14321E-05  8560   0.262E-02
   1 F= -.70985615E+03 E0= -.70985615E+03  d E =-.352172E-51  mag=     4.0000
  in kB      -7.53148    -7.45024   -95.89446     0.02883     0.05306     0.03103
  largest force 30.3 meV/Å
point 18
DAV:  11    -0.709856153971E+03   -0.14420E-05   -0.16690E-05  9400   0.331E-02
   1 F= -.70985615E+03 E0= -.70985615E+03  d E =-.327928E-51  mag=     4.0000
  in kB      -7.40411    -7.35746   -95.60789     0.04396     0.10492     0.03934
  largest force 21.1 meV/Å
point 19
DAV:  11    -0.709856394062E+03   -0.17783E-05   -0.15262E-05  9710   0.318E-02
   1 F= -.70985639E+03 E0= -.70985639E+03  d E =-.375898E-50  mag=     4.0000
  in kB      -7.39685    -7.41879   -95.77452     0.07077     0.04874     0.02053
  largest force 20.1 meV/Å
point 20
DAV:   9    -0.709856450961E+03   -0.29885E-05   -0.15547E-05  9960   0.332E-02
   1 F= -.70985645E+03 E0= -.70985645E+03  d E =-.161939E-48  mag=     4.0000
  in kB      -7.27532    -7.41552   -95.72951     0.11765    -0.00134     0.03022
  largest force 28.0 meV/Å
point 21
DAV:   8    -0.709856484196E+03   -0.10020E-05   -0.14952E-05 10490   0.368E-02
   1 F= -.70985648E+03 E0= -.70985648E+03  d E =-.448363E-49  mag=     4.0000
  in kB      -7.38661    -7.45666   -95.84792     0.08277     0.03300     0.04520
  largest force 11.7 meV/Å
```

The last point's cell, positions and forces are:

```
  volume of cell :      850.77
      direct lattice vectors                 reciprocal lattice vectors
     9.124556336  0.090092607  0.064297818     0.110367399 -0.045027434 -0.046609814
     3.567616391  8.936990324 -0.185823564    -0.001204221  0.112646644  0.013054130
     3.966840846 -1.177995393 10.531087193    -0.000695100  0.002262593  0.095471878

 POSITION                                       TOTAL-FORCE (eV/Angst)
 -----------------------------------------------------------------------------------
      8.42292      7.62014      1.67777        -0.000877     -0.000198      0.000056
      4.17829      8.35038      1.78951         0.000376      0.000165     -0.000872
      6.85476      4.02241      1.65119         0.000383      0.002321      0.000655
     11.05302      3.30156      1.54438         0.000338      0.000961      0.000158
      3.12265      0.73869      2.32500        -0.000369      0.000130     -0.000414
     12.38213      4.29988     10.37088        -0.000122      0.000554      0.000562
      8.49164      1.93064      1.10948         0.000987      0.000155     -0.000448
      6.80425      6.18756      3.45876        -0.000788      0.001223     -0.000314
      6.05190      6.52337      0.61840        -0.000746      0.000366     -0.000099
     11.12837      7.97121      0.30724        -0.000098      0.000083     -0.000538
      9.16441      5.12396      2.72485         0.000821      0.000095      0.001296
      4.14529      3.58038      3.12259         0.000513     -0.000279      0.000971
     10.81443      6.50854      8.60976        -0.000825      0.000249     -0.000249
      5.55633      8.27269      5.04024        -0.000093      0.001259      0.000941
      7.38540      1.26135      5.25840         0.000730     -0.002458      0.000263
      3.18482      2.03306      5.47630         0.000020      0.001124      0.000632
      9.33393      6.60344      5.07966         0.000212     -0.000982      0.000944
      4.43580      5.77303      4.88577        -0.002663     -0.000504      0.000335
      5.71196      3.34669      5.70218        -0.001483     -0.000828     -0.000348
     10.98086      7.98122      3.28815        -0.000278      0.000303     -0.000048
     11.03449      4.52203      4.72249         0.000144     -0.000753     -0.000554
      5.76723     -0.15041      7.00149        -0.000267      0.000104      0.000413
      5.04457      0.15819      4.22441        -0.000148      0.000137     -0.000585
      9.94124      1.76385      3.74330        -0.000917      0.000959      0.000411
     11.72192      7.71676      6.14229         0.000150      0.000551     -0.000893
      6.60915      6.17989      6.45889         0.000184      0.000404      0.002119
      5.82024      1.33065      1.72823        -0.000955     -0.000784      0.000824
     13.58739      2.19997      8.79852        -0.000369     -0.000121      0.000768
      9.76520      3.86775      8.78968         0.001598      0.006035      0.001349
     14.71671      4.73134      8.95912         0.001375      0.001568      0.000536
      8.24486      0.21897      8.73185        -0.001558     -0.003689     -0.001863
     12.45512     -0.55112      8.59238        -0.002496     -0.002242      0.000092
      8.10616      5.95500      9.12266        -0.001454      0.001297     -0.000388
      9.73383      1.70605      6.84449        -0.002172     -0.000548      0.000005
     13.55343      7.10746      8.21296        -0.000133      0.000224     -0.000127
      4.33688      3.60942      0.25818         0.001032      0.000102     -0.001910
      7.41867      2.68970      7.71806        -0.002140      0.001660     -0.005376
     12.57363      4.32689      7.34575         0.000226      0.000330     -0.000079
     10.58139      1.37954      9.77918         0.002278     -0.001045      0.006405
      5.64214     -0.20234     10.23032        -0.000383      0.000403     -0.000856
      8.37230      3.96009      5.26911         0.000856      0.001059      0.001486
      3.09962      5.77400      1.65755        -0.000597     -0.000263      0.000668
      4.70910      0.24566      2.55435         0.001449     -0.000798     -0.001258
     13.25696      3.93561      8.86296        -0.001788     -0.001815     -0.000722
      6.90799      2.45849      0.89304        -0.002638      0.003140     -0.010038
      5.93584      6.56364      4.99065         0.002851      0.002503     -0.006166
      7.26634      2.81072      6.04900         0.002154     -0.002555      0.011225
     11.84899      7.57751      1.75146        -0.000401     -0.002231      0.000678
      9.46701      5.03802      4.40464        -0.000338     -0.003637     -0.000871
      9.00070      2.04956      8.76979         0.002374     -0.000097     -0.000330
     15.39223      6.56326      8.68983        -0.000117     -0.001254     -0.000448
      9.66330      5.41270      9.41614         0.000336     -0.003939      0.000790
     11.99738      7.62385      7.88865        -0.000150      0.002819      0.001625
      3.42839      4.01319      1.61433        -0.001253      0.001238      0.004484
      7.55174      5.83082      1.64400         0.005192      0.002084      0.002071
     10.24034      8.38457      5.06369        -0.005551     -0.005637     -0.002499
      4.87623      0.26597      8.62094        -0.002571      0.000968     -0.005596
     10.69128      1.27550      5.36765         0.009931      0.001195      0.001150
     10.37092      1.41686      1.75849         0.000082     -0.000204     -0.001101
      3.81738      3.89096      5.18499         0.000148     -0.000909      0.001080
 -----------------------------------------------------------------------------------
    total drift:                                0.011109     -0.012457      0.000988
```

The levels, in eV, are:

```
on the mesh  k = 0.3333 0.5000 0.0000  spin 1  highest filled 2.2697  lowest empty 4.0259
on the mesh  k = 0.3333 0.0000 0.0000  spin 1  highest filled 2.1572  lowest empty 3.7493
```

The gap is 3.7493 − 2.2697 = 1.4796 eV.

The table follows the longest of each kind of bond that the unstrained crystal has, which are the contacts within 1.2 times an atom's nearest distance and under 1 Å longer than the sum of the covalent radii, or else under 1.1 times that sum, counting only a cation's distances to anions. Together, the steps are:

| strain (%) | stress (GPa) | energy (meV/atom) | volume (Å³/atom) | space group | gap on the mesh (eV) | cell's moment (μB) | largest atom's moment (μB) | longest Nb–O (Å) | longest Sn–O (Å) | longest V–O (Å) |
| --- | --- | --- | --- | --- | --- | --- | --- | --- | --- | --- |
| 0.00 | 0.033 | 0.00 | 13.671 | P1 | 1.476 | 4.00 | 1.27 | 2.068 | 2.055 | 2.049 |
| 4.01 | 4.313 | 7.09 | 13.962 | P1 | 1.542 | 4.00 | 1.28 | 2.071 | 2.093 | 2.104 |
| 8.18 | 8.854 | 29.79 | 14.180 | P1 | 1.480 | 4.00 | 1.31 | 2.066 | 2.156 | 2.213 |

In the relaxed steps the other five stresses stay within 0.022 GPa of the unstrained cell's. The first step's rise in stress over its strain is 106.8 GPa, where the elastic tensor, calculated separately, gives 96.8 for a very small one. The work of a step is the mean of stress times volume at its two ends, times its logarithmic strain, summed over the components. Up to step 2 that comes to 30.1 meV per atom, against a rise in energy of 29.8.

The stress was at its highest in the last relaxed step, and the steps ended there, so that stress, 8.85 GPa at a strain of 8.2%, is only a lower bound on this path's strength.

### All the loads

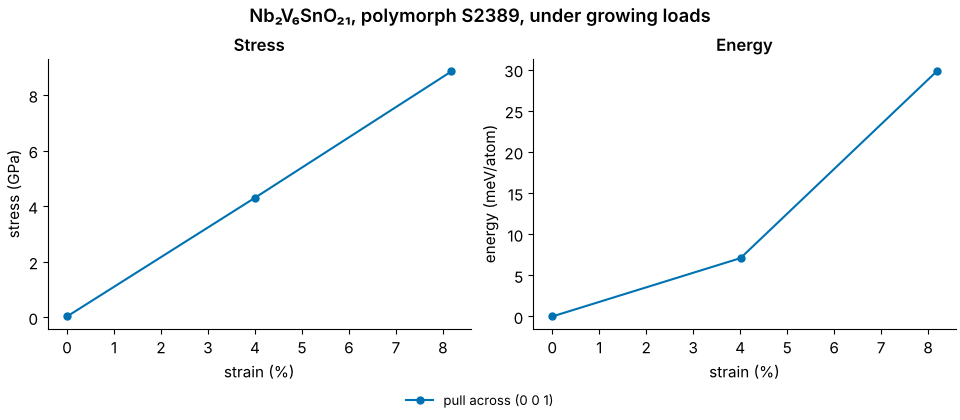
The stress (left) and the energy (right) of polymorph S2389 along each load, with the other strains and the atoms relaxed at every step. A curve that ends without a peak gives only a lower bound on its strength.

The first step of 1 further load did not finish. These strengths are for a perfect crystal at 0 K, with its symmetry kept, and along these loads alone. The weakest direction may be another, and vibrations and flaws would lower them all. Their ranges come from the steps' size alone, and leave out the k-mesh and the functional's error.
